# Thermal expansion and heat capacity: KH2Pb2AuO4, polymorph F3

The nominal charges in KH2Pb2AuO4 are K +1, H +1, Pb +2, Au +1 and O -2.

The phonons here are calculated in the learned interatomic potential that was used for the structure search.

A harmonic crystal doesn't expand. A real one does because its frequencies change with strain, so that straining it can lower the phonons' free energy at the cost of some elastic energy. Two routes are taken. The first expands to first order about the static structure, which gives every direction. The second finds the least of the free energy over several volumes, which also gives the bulk modulus against temperature, but it keeps the static shape of the cell at each volume. Neither includes the change of frequency that the phonons' own amplitudes bring.

Polymorph F3's values are those of ordering F3-1 (P2_1, 40 atoms) alone. It stands for 100% of the weight at 300 K, which is its own and that of any other orderings that weren't calculated and are assigned to it. It is periodic, so disorder among the sites isn't included.

## Polymorph F3

The ordering (P2_1, 40 atoms) was taken from DFT and relaxed again in the learned potential, since phonons need a structure at rest in the forces that are used. Its volume went from 15.991 to 16.090 Å³ per atom, a change of 0.6%, and the furthest that an atom moved within the cell was 0.100 Å. The conventional cell is then a = 8.816, b = 4.776 and c = 15.301 Å, with α = 90.0°, β = 92.6° and γ = 90.0°.

The force constants come from moving each of the 40 atoms of the primitive cell by ±0.02 Å along three axes, in a supercell of 2720 atoms whose shortest repeat is 37.8 Å. On a mesh of 14×8×4 wave vectors, which avoids Γ, the frequencies reach 105.86 THz and average 15.89 THz. The lowest is 0.10 THz, so none is imaginary.

The mesh's modes are spread as follows, per atom of the crystal. Each mode is divided among the elements by their shares of its kinetic energy.

| Frequency (THz) | All | H | O | K | Au | Pb |
| --- | --- | --- | --- | --- | --- | --- |
| 0.00 to 3.53 | 1.0381 | 0.0032 | 0.0904 | 0.2057 | 0.2640 | 0.4748 |
| 3.53 to 7.06 | 0.4569 | 0.0073 | 0.2391 | 0.0901 | 0.0199 | 0.1005 |
| 7.06 to 10.59 | 0.3403 | 0.0090 | 0.3154 | 0.0031 | 0.0026 | 0.0101 |
| 10.59 to 14.12 | 0.3414 | 0.0035 | 0.3230 | 0.0004 | 0.0019 | 0.0126 |
| 14.12 to 17.64 | 0.2233 | 0.0037 | 0.2060 | 0.0001 | 0.0116 | 0.0019 |
| 21.17 to 24.70 | 0.0500 | 0.0478 | 0.0021 | 0.0001 | 0.0000 | 0.0000 |
| 24.70 to 28.23 | 0.1143 | 0.1116 | 0.0025 | 0.0002 | 0.0000 | 0.0000 |
| 28.23 to 31.76 | 0.1250 | 0.1210 | 0.0038 | 0.0001 | 0.0000 | 0.0000 |
| 31.76 to 35.29 | 0.1107 | 0.1051 | 0.0055 | 0.0000 | 0.0001 | 0.0000 |
| 98.81 to 102.34 | 0.0500 | 0.0469 | 0.0031 | 0.0000 | 0.0000 | 0.0000 |
| 102.34 to 105.87 | 0.1500 | 0.1408 | 0.0092 | 0.0000 | 0.0000 | 0.0000 |

### Heat capacity and entropy

With x = hν/kT, a mode adds k·x²eˣ/(eˣ − 1)² to the heat capacity, k[x/(eˣ − 1) − ln(1 − e⁻ˣ)] to the entropy, and hν/2 + kT ln(1 − e⁻ˣ) to the free energy. These are averaged over the mesh, and given per atom. The mean square frequency is 886.60 THz², which corresponds to a Debye temperature of (h/k)·√(5⟨ν²⟩/3) = 1845 K.

| T (K) | Free energy (meV) | Energy (meV) | Entropy (k) | Cv (k) | Cv (J/(g K)) |
| --- | --- | --- | --- | --- | --- |
| 0 | 98.58 | 98.58 | 0.0000 | 0.0000 | 0.0000 |
| 30 | 98.31 | 99.10 | 0.3044 | 0.5173 | 0.0600 |
| 40 | 97.98 | 99.63 | 0.4805 | 0.7098 | 0.0824 |
| 50 | 97.49 | 100.31 | 0.6563 | 0.8661 | 0.1005 |
| 75 | 95.62 | 102.51 | 1.0660 | 1.1567 | 0.1342 |
| 100 | 92.93 | 105.25 | 1.4297 | 1.3740 | 0.1594 |
| 125 | 89.49 | 108.40 | 1.7559 | 1.5509 | 0.1800 |
| 150 | 85.38 | 111.91 | 2.0521 | 1.6976 | 0.1970 |
| 200 | 75.39 | 119.74 | 2.5732 | 1.9237 | 0.2232 |
| 250 | 63.31 | 128.40 | 3.0212 | 2.0894 | 0.2425 |
| 300 | 49.43 | 137.68 | 3.4138 | 2.2159 | 0.2571 |
| 350 | 33.96 | 147.45 | 3.7631 | 2.3148 | 0.2686 |
| 400 | 17.05 | 157.60 | 4.0775 | 2.3931 | 0.2777 |
| 450 | −1.14 | 168.05 | 4.3631 | 2.4558 | 0.2850 |
| 500 | −20.51 | 178.75 | 4.6246 | 2.5066 | 0.2909 |
| 600 | −62.41 | 200.70 | 5.0888 | 2.5831 | 0.2998 |
| 700 | −108.04 | 223.21 | 5.4913 | 2.6384 | 0.3062 |
| 800 | −156.92 | 246.13 | 5.8465 | 2.6810 | 0.3111 |
| 900 | −208.69 | 269.39 | 6.1643 | 2.7157 | 0.3151 |
| 1000 | −263.07 | 292.92 | 6.4520 | 2.7450 | 0.3185 |

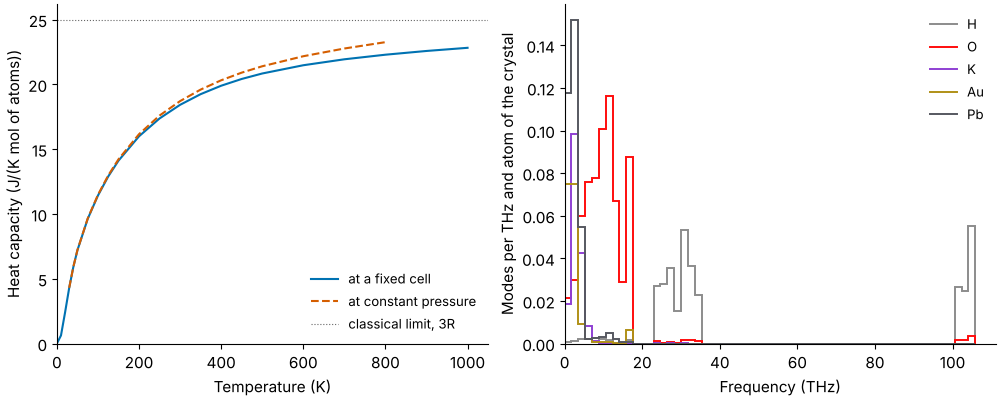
The lattice's heat capacity in F3 (left), and the density of the phonons from which it comes, divided among the elements by their shares of each mode's kinetic energy (right). The curve at constant pressure ends before the strain from warming passes 1.7% in the mean or 3% in one direction.

### Stiffness

The cell was strained by ±0.6% in each of the six Voigt directions, with shears as engineering strains, and its atoms were relaxed each time. x, y and z are the Cartesian axes in which the conventional cell's unit vectors are a = (1.000, 0.000, 0.000), b = (0.000, 1.000, 0.000), c = (−0.046, 0.000, 0.999). Stresses are in GPa, and positive in tension.

| Strain | xx | yy | zz | yz | xz | xy | Energy (meV/atom) | Largest shift (Å) |
| --- | --- | --- | --- | --- | --- | --- | --- | --- |
| +xx | 0.167 | 0.139 | 0.085 | 0.000 | −0.001 | 0.000 | 0.051 | 0.030 |
| −xx | −0.172 | −0.145 | −0.086 | 0.000 | 0.000 | 0.000 | 0.052 | 0.030 |
| +yy | 0.139 | 0.220 | 0.086 | 0.000 | −0.015 | 0.000 | 0.068 | 0.042 |
| −yy | −0.145 | −0.265 | −0.088 | 0.000 | 0.017 | 0.000 | 0.077 | 0.039 |
| +zz | 0.083 | 0.083 | 0.230 | 0.000 | 0.032 | 0.000 | 0.070 | 0.014 |
| −zz | −0.089 | −0.090 | −0.242 | 0.000 | −0.035 | 0.000 | 0.072 | 0.015 |
| +yz | −0.001 | −0.001 | −0.001 | 0.041 | 0.000 | −0.026 | 0.013 | 0.011 |
| −yz | −0.001 | −0.001 | −0.001 | −0.041 | 0.000 | 0.026 | 0.013 | 0.011 |
| +xz | 0.000 | −0.018 | 0.033 | 0.000 | 0.092 | 0.000 | 0.028 | 0.014 |
| −xz | −0.001 | 0.015 | −0.034 | 0.000 | −0.092 | 0.000 | 0.028 | 0.014 |
| +xy | −0.002 | −0.002 | 0.000 | −0.026 | 0.001 | 0.096 | 0.029 | 0.011 |
| −xy | −0.002 | −0.002 | 0.000 | 0.026 | 0.001 | −0.096 | 0.029 | 0.011 |

Each column of the stiffness is the difference between two such stresses over 0.012. So C₁₁ = (0.167 − (−0.172))/0.012 = 28.3 GPa. Making the matrix symmetric and giving it the relaxed structure's symmetry changes no entry by more than 0.1 GPa.

| C (GPa) | xx | yy | zz | yz | xz | xy |
| --- | --- | --- | --- | --- | --- | --- |
| xx | 28.3 | 23.7 | 14.3 | 0.0 | 0.0 | 0.0 |
| yy | 23.7 | 40.4 | 14.5 | 0.0 | −2.7 | 0.0 |
| zz | 14.3 | 14.5 | 39.3 | 0.0 | 5.6 | 0.0 |
| yz | 0.0 | 0.0 | 0.0 | 6.9 | 0.0 | −4.3 |
| xz | 0.0 | −2.7 | 5.6 | 0.0 | 15.4 | 0.0 |
| xy | 0.0 | 0.0 | 0.0 | −4.3 | 0.0 | 16.1 |

Its least eigenvalue is 5.1 GPa, so it resists every strain. Its inverse is the compliance S, and one over the sum of S's upper left nine entries is the static bulk modulus under even pressure, 22.7 GPa.

### Grüneisen parameters

The force constants were calculated again in each of the twelve strained cells. A mode with eigenvector e and angular frequency ω then has γᵢ = −⟨e|∂D/∂εᵢ|e⟩/(2ω²) = −∂ln ω/∂εᵢ, where D is the dynamical matrix, and its volume parameter is the mean of γ along x, y and z. The optical modes at Γ are these. Each tensor is given the relaxed structure's symmetry, since a supercell can have less. Modes within 0.005 THz share their mean. No separate long-range electric term is added to the phonons, so the splitting of longitudinal from transverse optical modes is missing at Γ and rough near it.

| Mode | THz | Mostly | γ xx | γ yy | γ zz | γ volume |
| --- | --- | --- | --- | --- | --- | --- |
| 4 | 0.45 | Pb 67% | 0.03 | 1.82 | 7.38 | 3.08 |
| 5 | 0.75 | Pb 77% | 1.33 | 1.57 | 2.53 | 1.81 |
| 6 | 0.91 | Pb 45% | −0.11 | 1.25 | −0.11 | 0.34 |
| 7 | 0.96 | Au 66% | −0.21 | 0.08 | 1.30 | 0.39 |
| 8 | 1.08 | Pb 73% | 2.16 | 2.24 | 5.66 | 3.36 |
| 9 | 1.20 | Pb 51% | 6.05 | −23.18 | 2.62 | −4.84 |
| 10 | 1.28 | Au 43% | 2.94 | 1.42 | 3.19 | 2.52 |
| 11 | 1.35 | Pb 45% | 0.77 | −0.14 | 1.28 | 0.64 |
| 12 | 1.51 | Pb 55% | 0.82 | 0.76 | 0.86 | 0.81 |
| 13 | 1.52 | Pb 66% | 0.82 | 0.76 | 0.86 | 0.81 |
| 14 | 1.55 | Au 43% | 0.67 | 1.20 | 1.53 | 1.13 |
| 15 | 1.59 | Pb 64% | 2.96 | −2.00 | 2.13 | 1.03 |
| 16 | 1.61 | Pb 46% | 1.65 | 1.42 | 1.76 | 1.61 |
| 17 | 1.71 | Pb 48% | 1.81 | −2.03 | 0.97 | 0.25 |
| 18 | 1.72 | Pb 40% | 0.81 | −1.24 | 1.43 | 0.33 |
| 19 | 1.78 | Pb 51% | −0.12 | −0.23 | 0.98 | 0.21 |
| 20 | 1.83 | Pb 68% | 1.05 | −0.70 | 0.71 | 0.35 |
| 21 | 1.91 | Pb 49% | 1.42 | 0.30 | 0.76 | 0.83 |
| 22 | 1.93 | Au 37% | 0.64 | 3.61 | 0.18 | 1.48 |
| 23 | 1.97 | Pb 47% | 0.04 | −0.69 | 0.69 | 0.01 |
| 24 | 2.01 | Pb 36% | 0.27 | −2.67 | −0.45 | −0.95 |
| 25 | 2.08 | Pb 48% | 0.12 | −4.81 | −0.25 | −1.65 |
| 26 | 2.19 | Pb 51% | 0.28 | 0.57 | 0.95 | 0.60 |
| 27 | 2.21 | Pb 57% | 0.41 | −2.70 | 0.12 | −0.72 |
| 28 | 2.24 | Pb 44% | 2.06 | 0.69 | 1.14 | 1.30 |
| 29 | 2.28 | Au 44% | 1.20 | 1.38 | 1.06 | 1.21 |
| 30 | 2.33 | Pb 41% | 0.30 | −0.81 | 0.77 | 0.09 |
| 31 | 2.35 | Pb 32% | 1.96 | −1.21 | 1.39 | 0.71 |
| 32 | 2.36 | Pb 39% | 1.75 | 1.45 | 0.67 | 1.29 |
| 33 | 2.40 | Pb 48% | 1.23 | 1.44 | 0.74 | 1.14 |
| 34 | 2.65 | Pb 56% | 0.32 | 1.53 | 0.15 | 0.67 |
| 35 | 2.71 | Pb 43% | 0.52 | 0.29 | 0.93 | 0.58 |
| 36 | 2.76 | K 36% | 1.05 | 0.84 | 1.46 | 1.12 |
| 37 | 2.88 | K 46% | 1.26 | 1.22 | 0.55 | 1.01 |
| 38 | 2.93 | K 69% | 1.22 | −0.51 | 1.45 | 0.72 |
| 39 | 2.99 | K 51% | 0.88 | 1.59 | 0.73 | 1.07 |
| 40 | 3.02 | Pb 37% | 0.70 | −0.72 | 0.62 | 0.20 |
| 41 | 3.13 | K 80% | 1.14 | 1.48 | 1.17 | 1.26 |
| 42 | 3.32 | K 62% | 0.58 | 1.72 | 1.27 | 1.19 |
| 43 | 3.43 | K 59% | 1.82 | 0.56 | 0.09 | 0.82 |
| 44 | 3.54 | O 45% | −0.30 | −0.93 | 0.18 | −0.35 |
| 45 | 3.61 | O 50% | −0.24 | 1.00 | 0.51 | 0.42 |
| 46 | 3.67 | O 40% | −0.63 | 2.14 | 0.43 | 0.65 |
| 47 | 3.72 | Pb 76% | −0.05 | 0.75 | 0.64 | 0.45 |
| 48 | 3.81 | Pb 84% | −0.05 | 0.48 | 0.19 | 0.21 |
| 49 | 3.86 | Pb 36% | −0.31 | −0.19 | 0.81 | 0.10 |
| 50 | 4.03 | Pb 52% | −0.09 | 0.41 | 0.90 | 0.41 |
| 51 | 4.18 | K 62% | −0.38 | 0.52 | 2.28 | 0.81 |
| 52 | 4.42 | O 50% | −0.10 | −6.81 | 0.18 | −2.24 |
| 53 | 5.08 | O 81% | 1.15 | −0.09 | 1.14 | 0.73 |
| 54 | 5.12 | O 72% | −0.13 | −3.76 | 0.38 | −1.17 |
| 55 | 5.24 | O 76% | 0.36 | 0.55 | 1.65 | 0.86 |
| 56 | 5.62 | O 79% | 0.07 | −0.71 | 1.37 | 0.24 |
| 57 | 5.64 | O 82% | 0.45 | 1.10 | 1.79 | 1.11 |
| 58 | 5.64 | O 81% | 0.45 | 1.10 | 1.79 | 1.11 |
| 59 | 5.75 | O 84% | 0.30 | 1.45 | 0.92 | 0.89 |
| 60 | 5.83 | O 89% | 0.88 | 0.23 | 1.09 | 0.73 |
| 61 | 6.49 | O 91% | 0.31 | −2.00 | 0.74 | −0.32 |
| 62 | 6.79 | O 74% | 4.58 | 2.67 | 0.66 | 2.64 |
| 63 | 6.90 | O 78% | 3.97 | 2.24 | 0.80 | 2.34 |
| 64 | 8.36 | O 92% | 1.12 | 1.69 | 1.69 | 1.50 |
| 65 | 8.43 | O 91% | 0.94 | 1.38 | 1.70 | 1.34 |
| 66 | 8.64 | O 91% | 1.11 | 1.94 | 0.51 | 1.18 |
| 67 | 9.16 | O 98% | 0.39 | 3.14 | 0.30 | 1.28 |
| 68 | 9.51 | O 98% | 0.02 | 2.26 | 0.09 | 0.79 |
| 69 | 9.80 | O 96% | 0.74 | 1.77 | 0.50 | 1.00 |
| 70 | 10.00 | O 97% | −0.05 | 2.53 | 0.04 | 0.84 |
| 71 | 10.20 | O 95% | 0.37 | 0.02 | 0.29 | 0.23 |
| 72 | 10.37 | O 90% | 1.00 | 0.30 | 0.47 | 0.59 |
| 73 | 10.38 | O 96% | 0.30 | 0.01 | 0.39 | 0.23 |
| 74 | 10.51 | O 92% | 1.56 | 2.36 | 1.10 | 1.67 |
| 75 | 10.56 | O 93% | 1.28 | 2.05 | 0.87 | 1.40 |
| 76 | 10.91 | O 94% | 0.44 | −0.26 | 0.23 | 0.14 |
| 77 | 11.14 | O 96% | −0.06 | 0.42 | 0.25 | 0.21 |
| 78 | 11.29 | O 95% | −0.26 | −0.23 | 0.34 | −0.05 |
| 79 | 11.31 | O 93% | 0.31 | −0.25 | 0.29 | 0.12 |
| 80 | 11.53 | O 95% | 0.21 | −0.19 | 0.27 | 0.10 |
| 81 | 11.78 | O 95% | −0.01 | −0.63 | 0.31 | −0.11 |
| 82 | 11.92 | O 92% | 0.57 | 0.51 | 0.50 | 0.53 |
| 83 | 12.08 | O 93% | −0.22 | 0.49 | 0.26 | 0.18 |
| 84 | 12.43 | O 91% | −0.10 | −1.15 | 0.32 | −0.31 |
| 85 | 13.41 | O 96% | −0.04 | −0.16 | −0.15 | −0.12 |
| 86 | 13.50 | O 96% | −0.16 | −0.14 | −0.06 | −0.12 |
| 87 | 13.50 | O 94% | −0.26 | −0.84 | −0.31 | −0.47 |
| 88 | 13.98 | O 95% | −0.08 | −0.21 | −0.16 | −0.15 |
| 89 | 15.67 | O 98% | −0.25 | −0.07 | −0.31 | −0.21 |
| 90 | 15.85 | O 86% | 0.32 | 0.23 | 0.11 | 0.22 |
| 91 | 16.05 | O 91% | −0.05 | 0.07 | −0.18 | −0.05 |
| 92 | 16.20 | O 96% | −0.39 | −0.06 | −0.36 | −0.27 |
| 93 | 16.32 | O 89% | 0.10 | 0.10 | −0.14 | 0.02 |
| 94 | 16.82 | O 97% | 0.16 | 0.27 | −0.10 | 0.11 |
| 95 | 16.92 | O 90% | 0.45 | 0.52 | 0.08 | 0.35 |
| 96 | 17.11 | O 88% | 0.14 | 0.29 | 0.00 | 0.14 |
| 97 | 23.89 | H 94% | 0.53 | 1.65 | 0.05 | 0.74 |
| 98 | 24.59 | H 97% | 1.33 | 1.25 | −0.12 | 0.82 |
| 99 | 25.62 | H 99% | 0.52 | 1.45 | 0.54 | 0.84 |
| 100 | 25.66 | H 98% | 0.52 | 1.40 | 0.47 | 0.80 |
| 101 | 27.11 | H 98% | 0.50 | 0.97 | 0.58 | 0.68 |
| 102 | 27.18 | H 96% | 0.73 | 1.72 | 0.21 | 0.89 |
| 103 | 27.24 | H 96% | 0.68 | 1.75 | 0.13 | 0.85 |
| 104 | 29.91 | H 97% | 0.95 | 0.63 | −0.06 | 0.51 |
| 105 | 29.94 | H 97% | 1.03 | 0.61 | −0.03 | 0.53 |
| 106 | 30.64 | H 96% | 0.68 | 0.79 | 0.07 | 0.51 |
| 107 | 30.68 | H 96% | 0.71 | 0.73 | 0.11 | 0.52 |
| 108 | 32.43 | H 96% | 0.74 | 1.33 | 0.23 | 0.77 |
| 109 | 32.62 | H 96% | 0.68 | 0.87 | −0.12 | 0.48 |
| 110 | 32.63 | H 96% | 0.68 | 1.01 | −0.08 | 0.54 |
| 111 | 34.76 | H 94% | 0.29 | 0.85 | 0.31 | 0.48 |
| 112 | 34.78 | H 94% | 0.33 | 0.84 | 0.27 | 0.48 |
| 113 | 100.70 | H 94% | −0.45 | −0.65 | −0.13 | −0.41 |
| 114 | 100.72 | H 94% | −0.45 | −0.66 | −0.11 | −0.41 |
| 115 | 104.00 | H 94% | −0.23 | −0.44 | 0.03 | −0.22 |
| 116 | 104.01 | H 94% | −0.25 | −0.50 | 0.02 | −0.24 |
| 117 | 104.02 | H 94% | −0.25 | −0.50 | 0.02 | −0.24 |
| 118 | 105.25 | H 94% | −0.22 | −0.29 | 0.07 | −0.15 |
| 119 | 105.34 | H 94% | −0.23 | −0.28 | 0.08 | −0.14 |
| 120 | 105.71 | H 94% | −0.17 | −0.41 | 0.01 | −0.19 |

Over the whole mesh, with the branches numbered by frequency at each wave vector:

| Branch | Range (THz) | Mean γ | Its standard deviation | Heat capacity at 300 K (k) | Mostly |
| --- | --- | --- | --- | --- | --- |
| 1 | 0.10 to 0.72 | 0.78 | 1.33 | 0.995 | Pb 58% |
| 2 | 0.16 to 0.77 | 1.27 | 0.87 | 0.999 | Pb 61% |
| 3 | 0.28 to 0.84 | 1.34 | 0.69 | 0.999 | Pb 63% |
| 4 | 0.45 to 0.94 | 1.46 | 0.63 | 0.999 | Pb 64% |
| 5 | 0.56 to 1.16 | 1.37 | 0.56 | 0.998 | Pb 55% |
| 6 | 0.81 to 1.19 | 1.36 | 0.51 | 0.998 | Pb 54% |
| 7 | 0.89 to 1.32 | 1.13 | 0.41 | 0.998 | Pb 53% |
| 8 | 0.99 to 1.34 | 1.14 | 0.50 | 0.997 | Pb 51% |
| 9 | 1.05 to 1.39 | 1.06 | 0.39 | 0.997 | Pb 48% |
| 10 | 1.12 to 1.45 | 0.97 | 0.43 | 0.996 | Pb 45% |
| 11 | 1.25 to 1.49 | 0.76 | 0.73 | 0.996 | Pb 46% |
| 12 | 1.33 to 1.55 | 0.68 | 0.85 | 0.996 | Pb 42% |
| 13 | 1.42 to 1.59 | 0.88 | 0.33 | 0.995 | Au 42% |
| 14 | 1.46 to 1.67 | 0.84 | 0.33 | 0.995 | Au 41% |
| 15 | 1.52 to 1.72 | 0.85 | 0.41 | 0.994 | Pb 43% |
| 16 | 1.63 to 1.77 | 0.78 | 0.41 | 0.994 | Pb 44% |
| 17 | 1.69 to 1.87 | 0.81 | 0.32 | 0.993 | Pb 48% |
| 18 | 1.74 to 1.92 | 0.89 | 0.30 | 0.993 | Pb 48% |
| 19 | 1.78 to 2.04 | 1.00 | 0.29 | 0.992 | Pb 48% |
| 20 | 1.85 to 2.07 | 1.01 | 0.25 | 0.992 | Pb 48% |
| 21 | 1.89 to 2.18 | 1.01 | 0.32 | 0.991 | Pb 47% |
| 22 | 1.96 to 2.23 | 0.98 | 0.32 | 0.991 | Pb 42% |
| 23 | 1.99 to 2.27 | 1.04 | 0.36 | 0.990 | Pb 41% |
| 24 | 2.06 to 2.30 | 1.05 | 0.48 | 0.990 | Pb 42% |
| 25 | 2.13 to 2.38 | 1.05 | 0.35 | 0.989 | Pb 43% |
| 26 | 2.16 to 2.39 | 1.02 | 0.37 | 0.989 | Pb 40% |
| 27 | 2.19 to 2.44 | 1.00 | 0.36 | 0.988 | Pb 40% |
| 28 | 2.21 to 2.53 | 0.99 | 0.31 | 0.988 | Pb 45% |
| 29 | 2.24 to 2.58 | 0.93 | 0.30 | 0.987 | Pb 44% |
| 30 | 2.33 to 2.64 | 0.92 | 0.31 | 0.987 | Pb 42% |
| 31 | 2.36 to 2.86 | 0.83 | 0.40 | 0.986 | Pb 49% |
| 32 | 2.38 to 2.90 | 0.81 | 0.39 | 0.985 | Pb 46% |
| 33 | 2.52 to 3.01 | 0.92 | 0.20 | 0.984 | Pb 45% |
| 34 | 2.63 to 3.08 | 0.88 | 0.18 | 0.983 | Pb 46% |
| 35 | 2.71 to 3.15 | 0.91 | 0.21 | 0.982 | K 44% |
| 36 | 2.78 to 3.19 | 0.86 | 0.22 | 0.981 | Pb 45% |
| 37 | 2.84 to 3.32 | 0.98 | 0.21 | 0.980 | Pb 43% |
| 38 | 2.90 to 3.34 | 1.03 | 0.22 | 0.980 | K 46% |
| 39 | 2.95 to 3.47 | 1.01 | 0.17 | 0.978 | K 48% |
| 40 | 3.02 to 3.49 | 1.03 | 0.24 | 0.977 | K 50% |
| 41 | 3.16 to 3.59 | 0.94 | 0.30 | 0.976 | K 44% |
| 42 | 3.31 to 3.68 | 0.60 | 0.40 | 0.974 | Pb 45% |
| 43 | 3.36 to 3.82 | 0.68 | 0.24 | 0.972 | Pb 57% |
| 44 | 3.48 to 3.90 | 0.74 | 0.20 | 0.971 | Pb 54% |
| 45 | 3.54 to 3.93 | 0.56 | 0.22 | 0.969 | Pb 62% |
| 46 | 3.67 to 3.98 | 0.64 | 0.22 | 0.969 | Pb 54% |
| 47 | 3.74 to 4.51 | 0.61 | 0.56 | 0.964 | Pb 32% |
| 48 | 3.82 to 4.58 | 0.76 | 0.62 | 0.963 | K 33% |
| 49 | 3.93 to 4.73 | 0.91 | 0.52 | 0.961 | K 41% |
| 50 | 4.04 to 4.80 | 0.80 | 0.58 | 0.959 | O 37% |
| 51 | 4.11 to 4.96 | 0.56 | 0.42 | 0.957 | O 50% |
| 52 | 4.51 to 5.24 | 0.27 | 0.88 | 0.947 | O 74% |
| 53 | 4.97 to 5.34 | 0.67 | 0.22 | 0.944 | O 76% |
| 54 | 5.03 to 5.54 | 0.58 | 0.47 | 0.942 | O 78% |
| 55 | 5.26 to 6.62 | 1.13 | 0.56 | 0.930 | O 84% |
| 56 | 5.46 to 6.68 | 1.50 | 0.49 | 0.924 | O 85% |
| 57 | 5.59 to 6.71 | 1.56 | 0.43 | 0.922 | O 85% |
| 58 | 5.68 to 7.05 | 1.57 | 0.94 | 0.911 | O 84% |
| 59 | 5.79 to 7.44 | 1.64 | 0.78 | 0.908 | O 85% |
| 60 | 5.92 to 7.92 | 0.98 | 0.59 | 0.896 | O 89% |
| 61 | 6.48 to 8.05 | 0.90 | 0.83 | 0.887 | O 90% |
| 62 | 6.80 to 8.14 | 1.30 | 0.81 | 0.884 | O 88% |
| 63 | 6.88 to 8.52 | 0.75 | 0.75 | 0.875 | O 89% |
| 64 | 8.24 to 8.58 | 0.86 | 0.47 | 0.861 | O 92% |
| 65 | 8.40 to 8.79 | 0.88 | 0.39 | 0.857 | O 92% |
| 66 | 8.48 to 8.87 | 1.01 | 0.26 | 0.852 | O 92% |
| 67 | 8.87 to 9.20 | 0.97 | 0.26 | 0.843 | O 94% |
| 68 | 8.95 to 9.53 | 0.94 | 0.27 | 0.838 | O 94% |
| 69 | 9.19 to 9.89 | 0.58 | 0.39 | 0.829 | O 95% |
| 70 | 9.41 to 10.04 | 0.70 | 0.32 | 0.824 | O 95% |
| 71 | 9.47 to 10.25 | 0.72 | 0.54 | 0.816 | O 94% |
| 72 | 9.55 to 10.38 | 0.82 | 0.39 | 0.814 | O 94% |
| 73 | 10.14 to 10.63 | 0.42 | 0.61 | 0.798 | O 94% |
| 74 | 10.46 to 10.92 | 0.47 | 0.46 | 0.790 | O 94% |
| 75 | 10.55 to 11.05 | 0.19 | 0.30 | 0.783 | O 94% |
| 76 | 10.84 to 11.12 | 0.26 | 0.18 | 0.777 | O 94% |
| 77 | 11.05 to 11.37 | 0.27 | 0.15 | 0.771 | O 94% |
| 78 | 11.16 to 11.58 | 0.27 | 0.16 | 0.764 | O 94% |
| 79 | 11.26 to 11.72 | 0.35 | 0.17 | 0.761 | O 94% |
| 80 | 11.36 to 11.84 | 0.34 | 0.16 | 0.754 | O 93% |
| 81 | 11.73 to 12.25 | 0.25 | 0.13 | 0.745 | O 94% |
| 82 | 11.85 to 12.44 | 0.11 | 0.17 | 0.739 | O 95% |
| 83 | 12.07 to 12.61 | 0.11 | 0.12 | 0.727 | O 94% |
| 84 | 12.46 to 12.80 | −0.04 | 0.09 | 0.718 | O 95% |
| 85 | 13.36 to 13.99 | −0.19 | 0.05 | 0.681 | O 96% |
| 86 | 13.45 to 14.01 | −0.21 | 0.05 | 0.679 | O 96% |
| 87 | 13.52 to 14.18 | −0.24 | 0.10 | 0.672 | O 96% |
| 88 | 13.98 to 14.53 | −0.16 | 0.04 | 0.662 | O 95% |
| 89 | 15.67 to 15.82 | −0.24 | 0.03 | 0.605 | O 98% |
| 90 | 15.84 to 16.02 | 0.06 | 0.12 | 0.598 | O 92% |
| 91 | 16.01 to 16.13 | 0.04 | 0.06 | 0.593 | O 88% |
| 92 | 16.03 to 16.28 | −0.09 | 0.09 | 0.590 | O 91% |
| 93 | 16.20 to 16.65 | −0.10 | 0.04 | 0.584 | O 93% |
| 94 | 16.40 to 16.86 | −0.03 | 0.09 | 0.573 | O 96% |
| 95 | 16.74 to 17.11 | 0.33 | 0.03 | 0.563 | O 89% |
| 96 | 16.75 to 17.38 | 0.25 | 0.07 | 0.559 | O 88% |
| 97 | 23.90 to 24.38 | 0.75 | 0.02 | 0.328 | H 94% |
| 98 | 24.44 to 24.62 | 0.81 | 0.02 | 0.316 | H 97% |
| 99 | 25.63 to 26.34 | 0.84 | 0.02 | 0.279 | H 98% |
| 100 | 25.66 to 26.35 | 0.84 | 0.02 | 0.279 | H 98% |
| 101 | 27.12 to 27.31 | 0.87 | 0.08 | 0.250 | H 97% |
| 102 | 27.18 to 27.32 | 0.90 | 0.02 | 0.249 | H 97% |
| 103 | 27.22 to 29.48 | 0.74 | 0.06 | 0.232 | H 97% |
| 104 | 29.90 to 30.08 | 0.47 | 0.09 | 0.193 | H 97% |
| 105 | 29.93 to 30.09 | 0.45 | 0.05 | 0.192 | H 97% |
| 106 | 30.09 to 31.07 | 0.61 | 0.10 | 0.180 | H 96% |
| 107 | 30.68 to 31.35 | 0.64 | 0.10 | 0.175 | H 97% |
| 108 | 31.21 to 32.45 | 0.79 | 0.03 | 0.163 | H 96% |
| 109 | 32.60 to 32.83 | 0.44 | 0.03 | 0.148 | H 95% |
| 110 | 32.61 to 32.84 | 0.45 | 0.03 | 0.148 | H 95% |
| 111 | 33.49 to 34.78 | 0.44 | 0.04 | 0.127 | H 94% |
| 112 | 33.50 to 34.81 | 0.44 | 0.04 | 0.127 | H 94% |
| 113 | 100.71 to 101.47 | −0.39 | 0.02 | 0.000 | H 94% |
| 114 | 100.74 to 101.49 | −0.39 | 0.02 | 0.000 | H 94% |
| 115 | 103.96 to 104.08 | −0.23 | 0.02 | 0.000 | H 94% |
| 116 | 103.97 to 104.16 | −0.23 | 0.01 | 0.000 | H 94% |
| 117 | 104.04 to 104.92 | −0.24 | 0.02 | 0.000 | H 94% |
| 118 | 105.06 to 105.33 | −0.16 | 0.02 | 0.000 | H 94% |
| 119 | 105.14 to 105.35 | −0.14 | 0.00 | 0.000 | H 94% |
| 120 | 105.15 to 105.86 | −0.19 | 0.02 | 0.000 | H 94% |

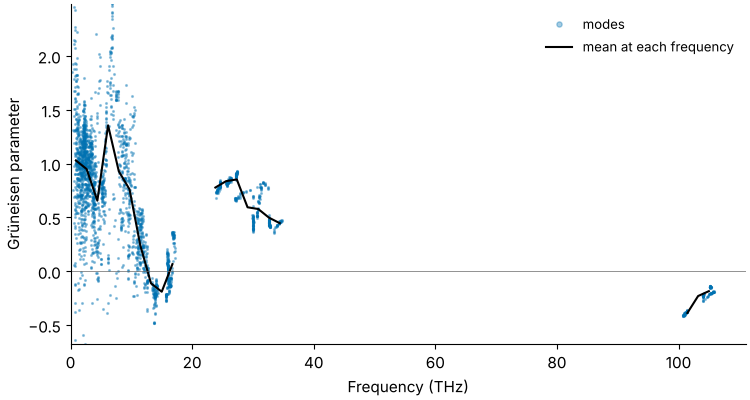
The volume Grüneisen parameters of 2,500 modes of F3 picked at random from the mesh, of which 29 lie outside the plot. A positive one softens as the crystal swells. Modes with a negative one hold 10.0% of the heat capacity at 300 K.

### Expansion to first order

Warming at a fixed cell builds up a thermal pressure, positive in compression, whose slope with temperature is Σ c·γᵢ/V over the modes, where c is a mode's heat capacity. Letting the cell yield turns that into α = S·Σ c·γ/V. At 300 K, Cv = 2.2159 k per atom and V = 16.090 Å³ per atom, so Cv/V = 1.9014 MPa/K.

| Direction | γ, weighted by heat capacity | Thermal pressure's slope (MPa/K) | α (10⁻⁶/K) |
| --- | --- | --- | --- |
| xx | 0.656 | 1.248 | 6.69 |
| yy | 0.901 | 1.714 | 32.02 |
| zz | 0.777 | 1.477 | 21.10 |
| yz | 0.000 | 0.000 | 0.00 |
| xz | 0.147 | 0.279 | 16.12 |
| xy | 0.000 | 0.000 | 0.00 |

The first three add up to a volume coefficient of 59.8×10⁻⁶/K, and the shears are engineering strains. The tensor's principal values are 3.1, 24.7, 32.0×10⁻⁶/K. Zero-point motion alone swells the static cell by 0.82% in volume. The heat capacity at constant pressure adds T·V·α·C·α, which is 0.0346 k per atom at 300 K.

| T (K) | γ = αBV/Cv | α along a (10⁻⁶/K) | along b | along c | α volume | Volume over the static one (%) | Cp (J/(K mol of atoms)) |
| --- | --- | --- | --- | --- | --- | --- | --- |
| 30 | 0.883 | −3.83 | 13.16 | 7.58 | 17.29 | 0.836 | 4.304 |
| 40 | 0.871 | −2.94 | 16.02 | 9.88 | 23.40 | 0.856 | 5.908 |
| 50 | 0.863 | −2.35 | 18.38 | 11.74 | 28.27 | 0.882 | 7.214 |
| 75 | 0.851 | −0.69 | 22.30 | 15.01 | 37.22 | 0.965 | 9.647 |
| 100 | 0.835 | 1.10 | 24.65 | 17.01 | 43.41 | 1.066 | 11.477 |
| 125 | 0.814 | 2.58 | 26.22 | 18.29 | 47.79 | 1.180 | 12.974 |
| 150 | 0.793 | 3.72 | 27.37 | 19.11 | 50.92 | 1.304 | 14.221 |
| 200 | 0.757 | 5.20 | 29.13 | 19.99 | 55.07 | 1.570 | 16.159 |
| 250 | 0.731 | 6.09 | 30.64 | 20.30 | 57.79 | 1.852 | 17.596 |
| 300 | 0.714 | 6.69 | 32.02 | 20.34 | 59.82 | 2.146 | 18.711 |
| 350 | 0.701 | 7.14 | 33.25 | 20.25 | 61.40 | 2.450 | 19.599 |
| 400 | 0.692 | 7.47 | 34.31 | 20.12 | 62.67 | 2.760 | 20.317 |
| 450 | 0.686 | 7.74 | 35.20 | 19.98 | 63.70 | 3.076 | 20.907 |
| 500 | 0.680 | 7.96 | 35.94 | 19.85 | 64.52 | 3.396 | 21.398 |
| 600 | 0.673 | 8.27 | 37.06 | 19.63 | 65.74 | 4.048 | 22.173 |
| 700 | 0.667 | 8.48 | 37.81 | 19.47 | 66.55 | 4.710 | 22.769 |
| 800 | 0.661 | 8.63 | 38.31 | 19.37 | 67.09 | 5.378 | 23.259 |

Under 30 K the mesh is too coarse for the few modes that count. By 900 K the strain from warming has passed 1.7% in the mean or 3% in one direction, and a theory of first order gives no value.

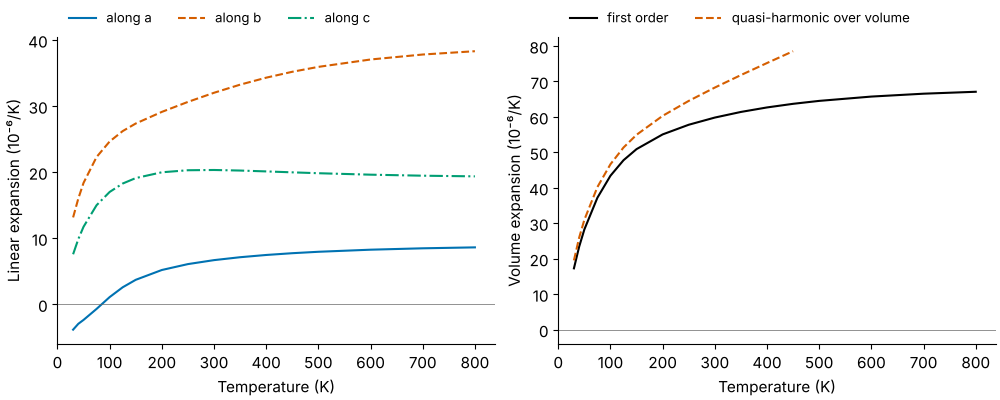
The coefficients of thermal expansion of F3, along the conventional cell's axes to first order (left) and of its volume (right). The first-order curves end before the strain from warming passes 1.7% in the mean or 3% in one direction. The quasi-harmonic curve ends where its least free energy leaves the volumes in the fit, or at 1,000 K.

### The quasi-harmonic approximation over volume

At each of these volumes the cell's shape and the atoms were relaxed in the static potential, and the phonons were calculated again. Energies are in meV per atom, the static one being measured from the static minimum.

| Change (%) | Volume (Å³/atom) | Static energy | Static pressure (GPa) | Lowest mode (THz) | Mean (THz) | Phonons' free energy at 0 K | 300 K | 600 K | 900 K | In the fit |
| --- | --- | --- | --- | --- | --- | --- | --- | --- | --- | --- |
| −3.5 | 15.527 | 1.48 | 0.871 | 0.12 | 15.979 | 99.13 | 50.95 | −59.52 | −204.35 | yes |
| −2.0 | 15.768 | 0.47 | 0.478 | 0.12 | 15.941 | 98.89 | 50.24 | −60.87 | −206.38 | yes |
| −1.0 | 15.929 | 0.12 | 0.233 | 0.10 | 15.916 | 98.74 | 49.83 | −61.67 | −207.58 | yes |
| 0.0 | 16.090 | 0.00 | 0.000 | 0.11 | 15.891 | 98.58 | 49.42 | −62.45 | −208.75 | yes |
| 1.0 | 16.251 | 0.11 | −0.220 | 0.10 | 15.859 | 98.38 | 48.88 | −63.46 | −210.25 | yes |
| 2.0 | 16.412 | 0.44 | −0.426 | 0.10 | 15.833 | 98.22 | 48.39 | −64.40 | −211.68 | yes |
| 3.5 | 16.653 | 1.29 | −0.704 | 0.09 | 15.803 | 98.03 | 47.76 | −65.63 | −213.53 | yes |
| 5.0 | 16.894 | 2.05 | −0.813 | 0.02i | 15.821 | 98.15 | 47.33 | −66.62 | −215.10 | no |
| 7.0 | 17.216 | 3.97 | −1.098 | 0.02i | 15.784 | 97.92 | 46.81 | −67.60 | −216.57 | no |
| 9.5 | 17.618 | 7.13 | −1.409 | 0.02i | 15.732 | 97.59 | 45.72 | −69.71 | −219.74 | no |

Modes that are imaginary or under 0.1 THz are left out of the sums, and take their entropy with them. So the fit uses the longest run of volumes round the static one in which a real lowest mode keeps a third of its frequency, the share that is left out changes by under 0.05%, the cell relaxed, and the results lie on smooth curves.

The static energy is fitted by a third-order Birch–Murnaghan curve, which gives the calculated pressures within 0.01 GPa, and the phonons' free energy by a parabola, which misses it at 300 K by at most 0.058 meV per atom. Their sum F is least at the equilibrium volume. There B = V·∂²F/∂V², α = (∂s/∂V)/B with s the entropy, and Cp = Cv + T·V·B·α².

| T (K) | Volume (Å³/atom) | B (GPa) | α volume (10⁻⁶/K) | The same to first order | Cp (J/(K mol of atoms)) |
| --- | --- | --- | --- | --- | --- |
| 0 | 16.2047 | 22.0 | 0.0 | 0.0 | 0.000 |
| 50 | 16.2168 | 21.8 | 31.0 | 28.3 | 7.255 |
| 75 | 16.2314 | 21.7 | 40.2 | 37.2 | 9.688 |
| 100 | 16.2492 | 21.5 | 46.7 | 43.4 | 11.516 |
| 125 | 16.2692 | 21.3 | 51.4 | 47.8 | 13.008 |
| 150 | 16.2908 | 21.1 | 55.0 | 50.9 | 14.251 |
| 200 | 16.3379 | 20.7 | 60.3 | 55.1 | 16.185 |
| 250 | 16.3888 | 20.3 | 64.5 | 57.8 | 17.625 |
| 300 | 16.4435 | 19.9 | 68.3 | 59.8 | 18.747 |
| 350 | 16.5012 | 19.4 | 71.8 | 61.4 | 19.645 |
| 400 | 16.5620 | 18.9 | 75.2 | 62.7 | 20.378 |
| 450 | 16.6256 | 18.5 | 78.5 | 63.7 | 20.986 |

By 500 K the least free energy has left the volumes in the fit, and no value is given.

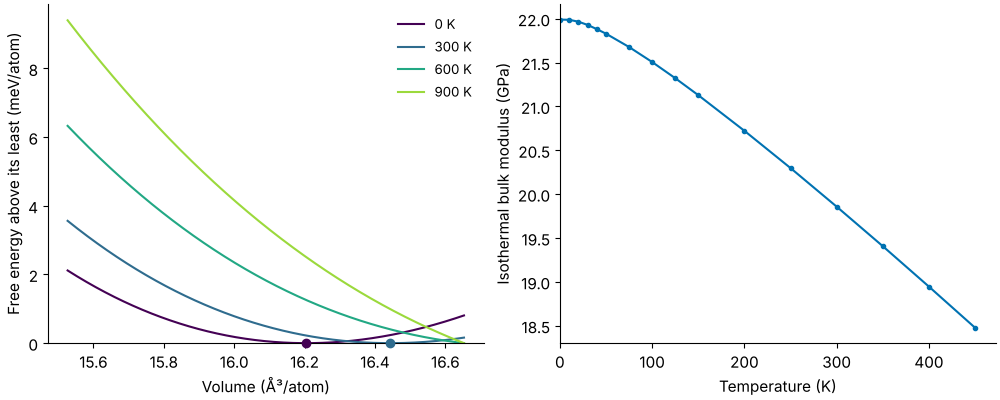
The fitted quasi-harmonic free energy of F3 against volume, each curve measured from its own lowest value, with a dot on each minimum that lies inside the range (left). The bulk modulus is the curvature at the minimum (right).

### Error bars

The first-order calculation was repeated with a supercell of 1120 atoms, a mesh of 10×6×4 and strains of ±1.0%. Its lowest mode is 0.05 THz. At 300 K the two runs give the following.

| Run | α along a (10⁻⁶/K) | along b | along c | α volume | γ = αBV/Cv | Static B (GPa) | Cp (J/(K mol of atoms)) | Entropy (J/(K mol of atoms)) |
| --- | --- | --- | --- | --- | --- | --- | --- | --- |
| Main | 6.69 | 32.02 | 20.34 | 59.82 | 0.71 | 22.68 | 18.71 | 28.38 |
| Repeated | 2.91 | 34.60 | 19.15 | 57.56 | 0.69 | 22.67 | 18.71 | 28.39 |

The fit over volume was repeated without an outer volume.

| Fit | B (GPa) | α volume (10⁻⁶/K) |
| --- | --- | --- |
| All volumes | 19.86 | 68.28 |
| Without the smallest | 19.60 | 70.02 |

The potential was tested against r²SCAN+rVV10 in a cell of 40 atoms of F3, at rest and with every atom moved at random by about 0.06 Å along each axis, one way and then the opposite way. The part of the forces that changes sign is harmonic, and the part that keeps its sign is anharmonic.

| Part | DFT's rms force (eV/Å) | The potential's over DFT's, by least squares | Rms miss |
| --- | --- | --- | --- |
| Harmonic | 1.3122 | 1.02 | 3% |
| Anharmonic | 0.3739 | 1.03 | 3% |

Scaling each set of constants to match DFT gives a further row. The expansion goes as the cubic constants over the square of the harmonic ones, γ as their plain ratio, B as the harmonic ones, and the entropy as −1.5R times their logarithm.

| Value | Source | Arithmetic | Change |
| --- | --- | --- | --- |
| Volume expansion, first order (10⁻⁶/K) | supercell, mesh and strain | 57.56 − 59.82 | −2.26 |
| Volume expansion, first order (10⁻⁶/K) | the two theories | 68.28 − 59.82 | 8.46 |
| Volume expansion, first order (10⁻⁶/K) | the potential against DFT | 59.82 × (1.02²/1.03 − 1) | 0.60 |
| Volume expansion, quasi-harmonic over volume (10⁻⁶/K) | the two theories | 59.82 − 68.28 | −8.46 |
| Volume expansion, quasi-harmonic over volume (10⁻⁶/K) | the fit's range | 70.02 − 68.28 | 1.74 |
| Volume expansion, quasi-harmonic over volume (10⁻⁶/K) | the potential against DFT | 68.28 × (1.02²/1.03 − 1) | 0.69 |
| Grüneisen parameter, αBV/Cv | supercell, mesh and strain | 0.69 − 0.71 | −0.02 |
| Grüneisen parameter, αBV/Cv | the two theories | 8.46 × 0.0119, which is BV/Cv in 10⁶ K | 0.10 |
| Grüneisen parameter, αBV/Cv | the potential against DFT | 0.71 × (1.02/1.03 − 1) | −0.01 |
| Cp (J/(K mol of atoms)) | supercell, mesh and strain | 18.71 − 18.71 | 0.00 |
| Cp (J/(K mol of atoms)) | the expansion's bar | 2 × 8.78/59.82 × 0.29, which is Cp − Cv | 0.09 |
| Vibrational entropy (J/(K mol of atoms)) | supercell, mesh and strain | 28.39 − 28.38 | 0.01 |
| Vibrational entropy (J/(K mol of atoms)) | the potential against DFT | 1.5R × ln 1.02 | 0.25 |
| Static bulk modulus (GPa) | supercell, mesh and strain | 22.67 − 22.68 | −0.01 |
| Static bulk modulus (GPa) | the potential against DFT | 22.68 × (1/1.02 − 1) | −0.44 |
| Bulk modulus, quasi-harmonic over volume (GPa) | the fit's range | 19.60 − 19.86 | −0.26 |
| Bulk modulus, quasi-harmonic over volume (GPa) | the potential against DFT | 19.86 × (1/1.02 − 1) | −0.39 |

A value's bar is the root of the sum of the squares of its changes, and at least one in the last place that is printed.

## The polymorph's values

| At 300 K | Value | Error bar | The bar covers |
| --- | --- | --- | --- |
| Volume expansion, first order (10⁻⁶/K) | 59.8 | ±8.8 | supercell, mesh and strain; the two theories; the potential against DFT |
| Volume expansion, quasi-harmonic over volume (10⁻⁶/K) | 68.3 | ±8.7 | the two theories; the fit's range; the potential against DFT |
| Grüneisen parameter, αBV/Cv | 0.71 | ±0.10 | supercell, mesh and strain; the two theories; the potential against DFT |
| Cp (J/(K mol of atoms)) | 18.71 | ±0.09 | supercell, mesh and strain; the expansion's bar |
| Vibrational entropy (J/(K mol of atoms)) | 28.38 | ±0.25 | supercell, mesh and strain; the potential against DFT |
| Static bulk modulus (GPa) | 22.7 | ±0.4 | supercell, mesh and strain; the potential against DFT |
| Bulk modulus, quasi-harmonic over volume (GPa) | 19.9 | ±0.5 | the fit's range; the potential against DFT |
| Cp (J/(g K)) | 0.261 | ±0.001 | supercell, mesh and strain; the expansion's bar |
| Debye temperature of the hot limit, from the mean square frequency (K) | 1845 | not calculated | nothing |

The linear expansion of F3 at 300 K, to first order and in 10⁻⁶/K, is:

| Run | Along a | Along b | Along c | Least principal value | Middle | Greatest |
| --- | --- | --- | --- | --- | --- | --- |
| Main | 6.7 | 32.0 | 20.3 | 3.1 | 24.7 | 32.0 |
| Repeated with other settings | 2.9 | 34.6 | 19.2 | −1.3 | 24.3 | 34.6 |

As a test, six supercells were drawn from the harmonic phonons' own distribution of displacements, with zero-point motion. This is the rms force that the harmonic constants miss in them, as a share of the whole, at the first of 100, 300 and 600 K where it passes 40%. The test's supercell is smaller than the phonons', and has harmonic constants of its own. A large share need not shift an element's mean frequency much.

| T (K) | All atoms of F3 | H | O | K | Au | Pb |
| --- | --- | --- | --- | --- | --- | --- |
| 100 | 45% | 47% | 45% | 30% | 16% | 24% |

No bar covers anharmonicity beyond the quasi-harmonic level or the functional's error. The test against DFT enters only as overall ratios of the forces in a fixed cell, and strains nothing, so the potential's error can be far over these bars, most of all in the bulk modulus. In F3 45% of the rms force at 100 K isn't harmonic, so its values at that temperature and above are rough. No separate long-range electric term is added to the phonons, so the splitting of longitudinal from transverse optical modes is missing at Γ and rough near it. Values above room temperature assume that the phase survives.


The route over volume fits a parabola to the phonons' free energy and entropy. On the same volumes, other polynomials give:
| T (K) | Fit | Volume expansion (10⁻⁶/K) | Bulk modulus (GPa) |
| --- | --- | --- | --- |
| 300 | Parabola, as above | 68.3 | 19.9 |
| 300 | Cubic | 63.0 | 21.5 |
| 300 | Quartic | 48.7 | 29.3 |
So these quasi-harmonic values hang on the fit's order, which no bar covers. The higher orders also follow the noise more, so they
  don't replace the parabola's.